# Inelastic neutron scattering: Sr4Cu8Si5Se3O24, polymorph S6

The nominal charges in Sr4Cu8Si5Se3O24 are Sr +2, Cu +1, Si +4, Se +4 and O -2.

The phonons here are calculated in the learned interatomic potential that was used for the structure search.

A neutron that creates a phonon loses that phonon's energy, so the scattering at each momentum transfer Q maps the spectrum. For one mode of angular frequency ω and eigenvector e, the strength is |Σ b·exp(−Q·U·Q/2)·(Q·e)/√m|²·(n + 1)·ħ/(2ω). Σ runs over the primitive cell's N atoms, b is the natural element's coherent scattering length in pymatgen's table, U the atom's mean square displacement, m its mass and n the mode's occupation. The dynamical matrix is taken at Q with the atoms' positions in its phases, so e already holds the phase factor through which the atoms interfere. S(Q, E) is the sum of the strengths in an energy bin, averaged over the directions of Q, and divided by N and by the bin's width. Modes under 0.1 THz are left out.

## Polymorph S6

The phonons are the learned potential's, from a supercell of 2640 atoms. In each of 40 shells of Q, 0.25 1/Å thick, 100 vectors were drawn at random. The table gives S(Q, E) in thousandths of fm² per meV and atom, averaged over ranges of Q in 1/Å. Empty rows are skipped. Below the optical modes the scattering comes from few of the vectors, and is the least sure. Warming fills the low modes, but its thermal factor also weakens every one-phonon line, so the warm spectrum can lie under the cold one at high energies.

| Energy (meV) | 20 K, Q 0 to 2 | 20 K, Q 2 to 4 | 20 K, Q 4 to 6 | 20 K, Q 6 to 8 | 20 K, Q 8 to 10 | 300 K, Q 2 to 10 |
| --- | --- | --- | --- | --- | --- | --- |
| 0.0 to 2.6 | 0.9 | 7.6 | 26.7 | 39.5 | 91.8 | 221.7 |
| 2.6 to 5.2 | 3.8 | 38.0 | 106.2 | 177.6 | 275.0 | 487.1 |
| 5.2 to 7.7 | 5.3 | 50.3 | 140.1 | 226.3 | 357.9 | 441.1 |
| 7.7 to 10.3 | 5.9 | 53.0 | 154.4 | 257.4 | 390.2 | 368.7 |
| 10.3 to 12.9 | 5.5 | 40.2 | 113.3 | 188.1 | 286.4 | 220.3 |
| 12.9 to 15.5 | 3.6 | 26.8 | 73.1 | 133.3 | 187.9 | 130.5 |
| 15.5 to 18.1 | 3.8 | 27.8 | 72.0 | 127.6 | 185.4 | 113.0 |
| 18.1 to 20.6 | 2.5 | 21.5 | 57.0 | 98.2 | 142.8 | 78.2 |
| 20.6 to 23.2 | 2.3 | 17.4 | 48.6 | 81.8 | 120.9 | 63.1 |
| 23.2 to 25.8 | 1.8 | 13.7 | 39.6 | 62.7 | 96.3 | 47.4 |
| 25.8 to 28.4 | 0.9 | 7.3 | 19.8 | 32.8 | 50.2 | 23.4 |
| 28.4 to 31.0 | 1.2 | 9.3 | 25.0 | 43.4 | 64.7 | 28.4 |
| 31.0 to 33.6 | 1.1 | 9.1 | 25.9 | 40.4 | 60.8 | 26.0 |
| 33.6 to 36.1 | 0.8 | 5.8 | 15.4 | 28.1 | 38.8 | 16.1 |
| 36.1 to 38.7 | 1.1 | 8.3 | 23.1 | 37.5 | 58.8 | 22.2 |
| 38.7 to 41.3 | 0.7 | 5.1 | 15.1 | 22.7 | 36.2 | 13.9 |
| 41.3 to 43.9 | 0.6 | 4.4 | 12.5 | 19.9 | 32.6 | 12.1 |
| 43.9 to 46.5 | 0.4 | 2.6 | 7.8 | 12.3 | 18.7 | 7.2 |
| 46.5 to 49.0 | 0.9 | 6.1 | 16.5 | 28.7 | 43.8 | 14.5 |
| 49.0 to 51.6 | 0.7 | 4.9 | 13.0 | 23.7 | 35.5 | 11.9 |
| 51.6 to 54.2 | 0.7 | 4.2 | 11.7 | 19.2 | 30.8 | 11.0 |
| 54.2 to 56.8 | 0.6 | 3.3 | 9.0 | 14.8 | 22.0 | 7.6 |
| 56.8 to 59.4 | 0.8 | 4.0 | 11.8 | 20.7 | 31.8 | 10.5 |
| 59.4 to 61.9 | 0.8 | 4.5 | 13.0 | 21.1 | 33.7 | 11.1 |
| 61.9 to 64.5 | 0.5 | 3.3 | 8.4 | 15.0 | 21.5 | 7.3 |
| 64.5 to 67.1 | 0.8 | 4.2 | 10.8 | 20.4 | 29.7 | 9.8 |
| 67.1 to 69.7 | 0.5 | 2.7 | 7.8 | 13.1 | 19.9 | 6.7 |
| 69.7 to 72.3 | 0.5 | 3.1 | 8.2 | 13.9 | 21.7 | 7.3 |
| 72.3 to 74.9 | 0.5 | 2.2 | 6.2 | 10.9 | 17.2 | 5.7 |
| 74.9 to 77.4 | 0.1 | 0.3 | 0.8 | 1.2 | 2.3 | 0.7 |
| 77.4 to 80.0 | 0.3 | 1.3 | 3.4 | 5.9 | 9.4 | 3.0 |
| 80.0 to 82.6 | 0.2 | 0.9 | 2.3 | 3.9 | 6.1 | 2.0 |
| 85.2 to 87.8 | 0.3 | 1.4 | 3.4 | 6.2 | 9.1 | 3.2 |
| 87.8 to 90.3 | 0.4 | 3.2 | 7.0 | 13.1 | 19.4 | 6.4 |
| 90.3 to 92.9 | 0.4 | 3.4 | 7.1 | 14.2 | 19.3 | 6.4 |
| 92.9 to 95.5 | 0.3 | 2.4 | 5.3 | 10.3 | 15.1 | 4.8 |
| 95.5 to 98.1 | 0.1 | 0.9 | 1.9 | 4.0 | 5.0 | 1.9 |
| 98.1 to 100.7 | 0.3 | 1.1 | 2.5 | 5.2 | 7.2 | 2.2 |
| 100.7 to 103.2 | 0.5 | 2.2 | 5.0 | 9.7 | 14.0 | 4.3 |
| 105.8 to 108.4 | 0.2 | 0.9 | 2.0 | 4.0 | 6.1 | 2.0 |
| 108.4 to 111.0 | 0.0 | 0.0 | 0.1 | 0.1 | 0.2 | 0.1 |
| 111.0 to 113.6 | 0.2 | 1.0 | 2.0 | 4.3 | 5.6 | 2.1 |
| 113.6 to 116.1 | 0.1 | 1.1 | 2.0 | 4.2 | 5.6 | 2.1 |
| 116.1 to 118.7 | 0.2 | 1.6 | 3.2 | 7.4 | 8.9 | 3.3 |
| 118.7 to 121.3 | 0.2 | 1.7 | 3.2 | 7.3 | 8.6 | 3.3 |
| 121.3 to 123.9 | 0.1 | 0.8 | 1.6 | 3.9 | 4.9 | 1.8 |
| 123.9 to 126.5 | 0.2 | 1.0 | 1.8 | 4.3 | 5.5 | 2.0 |
| 126.5 to 129.1 | 0.2 | 1.6 | 2.8 | 6.5 | 8.2 | 2.9 |
| 129.1 to 131.6 | 0.1 | 0.9 | 1.6 | 3.8 | 4.6 | 1.8 |
| 131.6 to 134.2 | 0.1 | 0.9 | 1.4 | 3.2 | 3.7 | 1.5 |
| 134.2 to 136.8 | 0.1 | 0.4 | 0.8 | 2.1 | 2.4 | 1.0 |
| 136.8 to 139.4 | 0.1 | 0.4 | 0.8 | 1.9 | 2.3 | 0.9 |
| 139.4 to 142.0 | 0.2 | 0.8 | 1.6 | 3.6 | 4.8 | 1.7 |

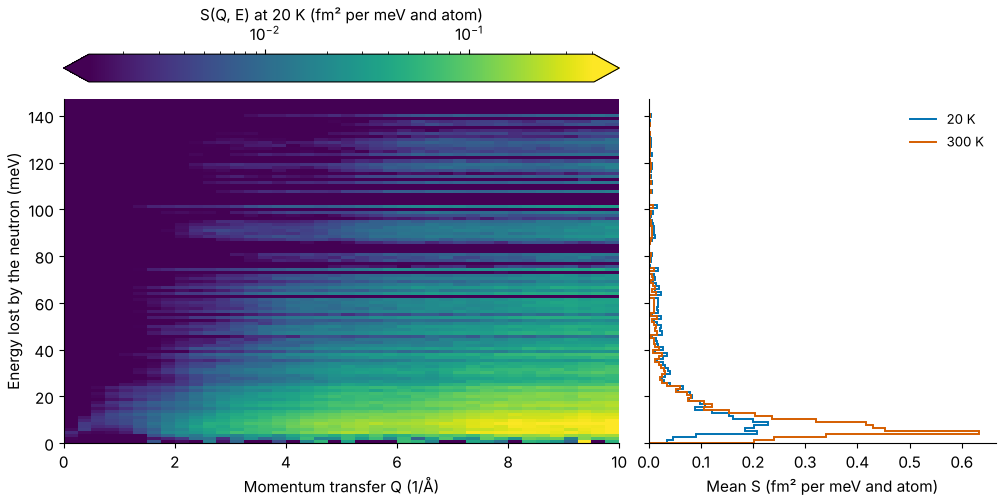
The coherent one-phonon scattering by a powder of S6 at 20 K (left, on a logarithmic scale), and its mean over Q from 2 to 10 1/Å at two temperatures (right). The speckle comes from sampling 100 vectors in each shell of Q.

These are the peaks of the mean spectrum at 20 K. A peak is a bin, 1.29 meV wide, that stands over three combined standard errors above the dip between it and any higher one. The search starts after the first bin that lies wholly above 0.1 THz, and at most the ten highest are listed.

| Energy (meV) | THz | S (fm² per meV and atom) | Standard error of S over ten batches of directions |
| --- | --- | --- | --- |
| 4.5 | 1.09 | 0.2086 | ±0.0035 |
| 8.4 | 2.03 | 0.2282 | ±0.0013 |
| 16.1 | 3.90 | 0.1071 | ±0.0012 |
| 20.0 | 4.84 | 0.0826 | ±0.0012 |
| 23.9 | 5.77 | 0.0658 | ±0.0009 |
| 30.3 | 7.33 | 0.0401 | ±0.0006 |
| 38.1 | 9.21 | 0.0355 | ±0.0007 |
| 40.7 | 9.83 | 0.0271 | ±0.0006 |
| 47.1 | 11.39 | 0.0265 | ±0.0004 |
| 63.9 | 15.45 | 0.0241 | ±0.0004 |

## Limits

As a test, six supercells were drawn from the harmonic phonons' own distribution of displacements, with zero-point motion. This is the rms force that the harmonic constants miss in them, as a share of the whole, at the first of 100, 300 and 600 K where it passes 40%. The test's supercell is smaller than the phonons', and has harmonic constants of its own. A large share need not shift an element's mean frequency much.

| T (K) | All atoms of S6 | O | Si | Cu | Se | Sr |
| --- | --- | --- | --- | --- | --- | --- |
| 600 | 34% | 35% | 25% | 39% | 36% | 51% |

The bars cover the sampling alone. Incoherent scattering, absorption, scattering by several phonons and the modes' widths are left out, as is which Q and E an instrument can reach. For Sr in S6 51% of the rms force isn't harmonic at 600 K, so that element's motion is rough from there. No separate long-range electric term is added to the phonons, so the splitting of longitudinal from transverse optical modes is missing at Γ and rough near it.
